# Phonon polaritons: Zn5SbSe4SCl3, polymorph F3

The nominal charges in Zn5SbSe4SCl3 are Zn +2, Sb +3, Se -2, S -2 and Cl -1.

## Ordering F3-1 (Pm)

It stands for 54% of the polymorph at 300 K. Its modes are its own, so what follows isn't averaged with other orderings.

The modes are from r²SCAN+rVV10, and the response to a field from r²SCAN, in our DFT code.

Light and a polar vibration of the same frequency mix into a phonon polariton. Its wave vector is k = 2πν√ε(ν), where ε(ν) is ε∞ plus each mode's S/(ν₀² − ν²). The strengths S follow from the Born charges and the modes, and are printed in the log of the infrared spectrum.

With ε∞ of 6.092, 5.326 and 4.426 along x, y and z, and without damping, these give the following. A dash marks a negative permittivity, at which no wave travels. Only the diagonal is used, which is approximate in a crystal of this low symmetry.

| cm⁻¹ | ε xx | ε yy | ε zz | k/2π along x, y, z's fields (cm⁻¹) |
| --- | --- | --- | --- | --- |
| 5.4 | 13.44 | 8.61 | 6.39 | 20 16 14 |
| 10.4 | 13.63 | 8.65 | 6.41 | 38 31 26 |
| 15.4 | 14.00 | 8.71 | 6.45 | 58 45 39 |
| 20.4 | 14.71 | 8.85 | 6.53 | 78 61 52 |
| 25.4 | 16.44 | 9.33 | 6.83 | 103 78 66 |
| 30.4 | 36.96 | 7.21 | 5.53 | 185 82 71 |
| 35.4 | 10.84 | 8.34 | 6.23 | 117 102 88 |
| 40.4 | 15.22 | 8.58 | 6.40 | 158 118 102 |
| 45.4 | 25.32 | 8.76 | 6.57 | 228 134 116 |
| 50.4 | -6.17 | 8.96 | 6.93 | – 151 133 |
| 55.4 | 18.34 | 9.21 | 6.72 | 237 168 144 |
| 60.4 | 12.19 | 9.61 | 6.70 | 211 187 156 |
| 65.4 | 4.45 | 9.30 | 5.83 | 138 199 158 |
| 70.4 | -173.60 | 10.08 | 6.41 | – 224 178 |
| 75.4 | -1.51 | 11.87 | 7.25 | – 260 203 |
| 80.4 | 16.10 | 12.57 | 6.28 | 323 285 201 |
| 85.4 | 6.63 | -3.38 | 6.66 | 220 – 220 |
| 90.4 | 8.22 | 5.80 | 6.04 | 259 218 222 |
| 95.4 | 9.00 | 7.67 | 6.59 | 286 264 245 |
| 100.4 | 9.57 | 9.18 | 7.64 | 311 304 278 |
| 105.4 | 10.05 | 8.21 | 1.42 | 334 302 126 |
| 110.4 | 10.52 | -4.38 | 4.64 | 358 – 238 |
| 115.4 | 11.00 | 6.07 | 5.76 | 383 284 277 |
| 120.4 | 11.51 | 7.44 | 6.28 | 408 328 302 |
| 125.4 | 12.10 | 7.43 | 5.61 | 436 342 297 |
| 130.4 | 12.79 | 8.17 | 6.11 | 466 373 322 |
| 135.4 | 13.66 | 8.69 | 6.32 | 500 399 340 |
| 140.4 | 14.81 | 9.29 | 6.49 | 540 428 358 |
| 145.4 | 16.44 | 10.30 | 6.69 | 589 467 376 |
| 150.4 | 18.99 | 20.22 | 7.57 | 655 676 414 |
| 155.4 | 23.76 | 7.91 | 6.75 | 757 437 404 |
| 160.4 | 36.37 | 9.50 | 7.01 | 967 494 425 |
| 165.4 | 203.18 | 10.58 | 7.25 | 2358 538 445 |
| 170.4 | -26.46 | 11.87 | 7.52 | – 587 467 |
| 175.4 | -5.91 | 13.91 | 7.87 | – 654 492 |
| 180.4 | 0.75 | 18.51 | 8.37 | 156 776 522 |
| 185.4 | 4.80 | 70.34 | 10.86 | 406 1555 611 |
| 190.4 | 9.33 | -0.82 | 8.66 | 581 – 560 |
| 195.4 | 90.03 | 8.02 | 10.27 | 1854 553 626 |
| 200.4 | 2.59 | 14.21 | 6.93 | 323 756 528 |
| 205.4 | 7.77 | 31.84 | 11.55 | 573 1159 698 |
| 210.4 | 13.30 | -32.87 | 16.90 | 767 – 865 |
| 215.4 | 67.20 | -10.71 | 9.40 | 1766 – 660 |
| 220.4 | 1.16 | -27.24 | -285.12 | 237 – – |
| 225.4 | 14.84 | 0.32 | 0.18 | 868 128 96 |
| 230.4 | -19.44 | 3.25 | 11.47 | – 415 780 |
| 235.4 | 4.38 | -10.46 | -651.65 | 493 – – |
| 240.4 | 24.50 | 6.13 | -2.63 | 1190 595 – |
| 245.4 | -25.00 | 4.73 | 1.10 | – 534 257 |
| 250.4 | -6.67 | 6.35 | -14.11 | – 631 – |
| 255.4 | -2.51 | 15.48 | 2.02 | – 1005 363 |
| 260.4 | -0.46 | -6.69 | 3.20 | – – 466 |
| 265.4 | 0.87 | 2.38 | 4.96 | 247 409 591 |
| 270.4 | 1.87 | 5.97 | 7.73 | 370 661 752 |
| 275.4 | 2.76 | 27.53 | 37.78 | 457 1445 1693 |
| 280.4 | 3.69 | 6.27 | 3.73 | 539 702 542 |
| 285.4 | 4.98 | -17.81 | -17.15 | 637 – – |
| 290.4 | 8.02 | -0.99 | -1.90 | 822 – – |
| 295.4 | -1186.29 | 1.79 | 0.37 | – 395 179 |
| 300.4 | -2.26 | 4.23 | 1.61 | – 618 381 |
| 305.4 | 0.62 | 68.38 | 11.97 | 240 2525 1057 |
| 310.4 | 1.69 | -0.54 | 1.86 | 404 – 424 |
| 315.4 | 2.30 | 1.45 | 2.56 | 478 380 505 |
| 320.4 | 2.71 | 2.37 | 3.15 | 528 494 569 |
| 325.4 | 3.02 | 3.18 | 4.01 | 565 581 652 |
| 330.4 | 3.26 | 5.06 | 7.00 | 597 743 874 |
| 335.4 | 3.46 | -0.43 | -3.25 | 624 – – |
| 340.4 | 3.63 | 2.08 | 1.07 | 649 491 351 |
| 345.4 | 3.78 | 2.66 | 1.91 | 672 563 477 |
| 350.4 | 3.91 | 2.97 | 2.31 | 693 604 533 |
| 355.4 | 4.03 | 3.18 | 2.56 | 713 634 569 |
| 360.4 | 4.13 | 3.35 | 2.74 | 733 660 597 |
| 365.4 | 4.23 | 3.49 | 2.88 | 751 682 620 |
| 370.4 | 4.31 | 3.60 | 3.00 | 769 703 641 |
| 375.4 | 4.39 | 3.70 | 3.09 | 787 722 660 |
| 380.4 | 4.46 | 3.79 | 3.17 | 804 741 678 |
| 385.4 | 4.53 | 3.87 | 3.24 | 820 758 694 |
| 390.4 | 4.59 | 3.94 | 3.31 | 837 775 710 |
| 395.4 | 4.65 | 4.00 | 3.37 | 853 791 725 |
| 400.4 | 4.70 | 4.06 | 3.42 | 868 807 740 |
| 405.4 | 4.75 | 4.12 | 3.46 | 884 822 754 |
| 410.4 | 4.80 | 4.17 | 3.51 | 899 838 768 |
| 415.4 | 4.85 | 4.21 | 3.54 | 914 852 782 |
| 420.4 | 4.89 | 4.25 | 3.58 | 929 867 796 |

Where some of the whole tensor's principal values are negative and others positive the crystal is hyperbolic, and guides light on cones. These are the ranges over which the number of negative values stays the same, leaving out those narrower than 3 cm⁻¹:

| From (cm⁻¹) | To (cm⁻¹) | Signs |
| --- | --- | --- |
| 48 | 51 | one principal value negative |
| 166 | 180 | one principal value negative |
| 186 | 191 | one principal value negative |
| 196 | 199 | one principal value negative |
| 209 | 213 | one principal value negative |
| 216 | 220 | two negative |
| 220 | 224 | two negative |
| 229 | 233 | one principal value negative |
| 235 | 242 | one principal value negative |
| 245 | 250 | one principal value negative |
| 253 | 258 | one principal value negative |
| 258 | 262 | two negative |
| 276 | 284 | one principal value negative |
| 287 | 295 | one principal value negative |
| 296 | 304 | one principal value negative |
| 306 | 313 | one principal value negative |
| 333 | 340 | one principal value negative |

A flat face binds a surface polariton near where ε rises through −1, and a small sphere resonates where it rises through −2. Taking each axis as if it were isotropic, and leaving out crossings that lie within 1 cm⁻¹ of a mode with strength along that axis:

| Axis | ε = −1 (cm⁻¹) | ε = −2 (cm⁻¹) |
| --- | --- | --- |
| x | 32, 51, 65, 179, 199, 220, 233, 259, 302 | 32, 51, 178, 198, 220, 233, 256, 301 |
| y | 111, 190, 219, 224, 262, 278, 290, 310, 335 | 111, 190, 218, 223, 262, 278, 289, 309, 335 |
| z | 225, 243, 252, 279, 292, 337 | 225, 241, 252, 279, 290, 336 |

With a break of under 0.5 cm⁻¹ taken as none, the widest band in which ε is under −1 is 242.9–258.8 cm⁻¹ along x, 284.1–290.4 cm⁻¹ along y and 284.1–291.9 cm⁻¹ along z. Such a band can end within 1 cm⁻¹ of a mode, and so at a crossing that the table leaves out.

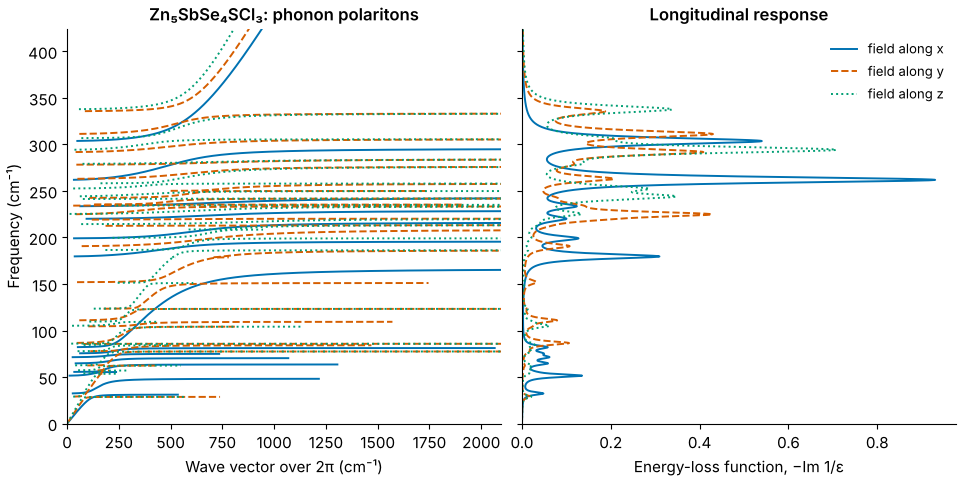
Left: the dispersion of light in ordering F3-1 (Pm), without damping, for a field along each Cartesian axis. No wave travels where a curve is missing. Right: the energy-loss function with the assumed widths, which peaks at the longitudinal frequencies.

The widest ranges over which it is hyperbolic without a break, on a grid with steps of 0.07 cm⁻¹, are 276–304, 242–263 and 166–180 cm⁻¹.

## Ordering F3-2 (P1)

It stands for 38% of the polymorph at 300 K. Its modes are its own, so what follows isn't averaged with other orderings.

The modes are from r²SCAN+rVV10, and the response to a field from r²SCAN, in our DFT code.

Light and a polar vibration of the same frequency mix into a phonon polariton. Its wave vector is k = 2πν√ε(ν), where ε(ν) is ε∞ plus each mode's S/(ν₀² − ν²). The strengths S follow from the Born charges and the modes, and are printed in the log of the infrared spectrum.

With ε∞ of 5.526, 5.868 and 4.406 along x, y and z, and without damping, these give the following. A dash marks a negative permittivity, at which no wave travels. Only the diagonal is used, which is approximate in a crystal of this low symmetry.

| cm⁻¹ | ε xx | ε yy | ε zz | k/2π along x, y, z's fields (cm⁻¹) |
| --- | --- | --- | --- | --- |
| 5.4 | 9.94 | 12.12 | 6.34 | 17 19 14 |
| 10.4 | 10.01 | 12.27 | 6.36 | 33 36 26 |
| 15.4 | 10.16 | 12.56 | 6.40 | 49 55 39 |
| 20.4 | 10.45 | 13.11 | 6.47 | 66 74 52 |
| 25.4 | 11.26 | 14.51 | 6.75 | 85 97 66 |
| 30.4 | 14.00 | 25.40 | 5.66 | 114 153 72 |
| 35.4 | 8.74 | 9.20 | 6.23 | 105 107 88 |
| 40.4 | 10.09 | 12.47 | 6.38 | 128 143 102 |
| 45.4 | 11.88 | 16.95 | 6.53 | 156 187 116 |
| 50.4 | 0.74 | -13.12 | 6.89 | 43 – 132 |
| 55.4 | 6.55 | 3.77 | 6.85 | 142 108 145 |
| 60.4 | 14.55 | 34.68 | 6.49 | 230 356 154 |
| 65.4 | 12.96 | 14.44 | 5.88 | 235 249 159 |
| 70.4 | 8.74 | 3.65 | 6.61 | 208 135 181 |
| 75.4 | 6.42 | 1.53 | 6.40 | 191 93 191 |
| 80.4 | 10.25 | 4.12 | 6.42 | 257 163 204 |
| 85.4 | 6.18 | 7.71 | 7.83 | 212 237 239 |
| 90.4 | 5.68 | 7.47 | 5.66 | 215 247 215 |
| 95.4 | 7.72 | 8.91 | 6.59 | 265 285 245 |
| 100.4 | 9.00 | 9.44 | 7.39 | 301 308 273 |
| 105.4 | 7.55 | 9.10 | 1.51 | 290 318 130 |
| 110.4 | -9.50 | 1.88 | 4.74 | – 152 240 |
| 115.4 | 7.63 | 9.73 | 5.79 | 319 360 278 |
| 120.4 | 8.67 | 10.45 | 6.22 | 355 389 300 |
| 125.4 | 8.85 | 10.87 | 5.82 | 373 413 302 |
| 130.4 | 9.46 | 11.55 | 6.17 | 401 443 324 |
| 135.4 | 10.08 | 12.32 | 6.35 | 430 475 341 |
| 140.4 | 10.80 | 13.31 | 6.51 | 461 512 358 |
| 145.4 | 11.87 | 14.72 | 6.71 | 501 558 377 |
| 150.4 | 14.99 | 17.45 | 7.15 | 582 628 402 |
| 155.4 | 11.33 | 19.10 | 6.58 | 523 679 399 |
| 160.4 | 16.55 | 28.92 | 6.96 | 653 863 423 |
| 165.4 | 45.24 | 104.57 | 7.22 | 1112 1691 445 |
| 170.4 | 1.09 | -17.44 | 7.49 | 178 – 466 |
| 175.4 | 8.72 | -0.61 | 7.91 | 518 – 493 |
| 180.4 | 14.95 | 6.09 | 8.35 | 697 445 521 |
| 185.4 | -303.91 | -109.83 | -5.98 | – – – |
| 190.4 | 3.45 | 8.32 | 8.67 | 354 549 561 |
| 195.4 | -4.59 | -19.65 | 10.32 | – – 628 |
| 200.4 | 6.71 | 5.38 | 0.56 | 519 465 149 |
| 205.4 | 13.08 | 10.79 | 10.49 | 743 675 665 |
| 210.4 | -57.47 | -28.64 | 18.03 | – – 893 |
| 215.4 | 55.89 | -68.60 | 8.08 | 1610 – 612 |
| 220.4 | -40.86 | 1.37 | 7.27 | – 258 594 |
| 225.4 | -1.21 | 2.18 | 14.34 | – 333 854 |
| 230.4 | -2.80 | -15.66 | 35.94 | – – 1381 |
| 235.4 | -6.76 | -54.39 | -73.71 | – – – |
| 240.4 | 5.49 | 7.05 | -5.59 | 563 638 – |
| 245.4 | -651.66 | -1434.93 | -4.08 | – – – |
| 250.4 | -27.12 | -12.10 | -58.64 | – – – |
| 255.4 | 3.48 | 0.14 | 2.17 | 477 96 376 |
| 260.4 | 9.31 | 2.72 | 5.35 | 794 429 602 |
| 265.4 | -0.36 | -2.01 | 0.84 | – – 243 |
| 270.4 | 10.63 | 4.74 | 13.17 | 882 589 981 |
| 275.4 | -9.77 | -0.87 | -3.56 | – – – |
| 280.4 | 6.25 | 4.78 | 7.12 | 701 613 748 |
| 285.4 | 0.02 | 2.92 | 5.77 | 38 487 686 |
| 290.4 | 5.84 | 4.13 | 0.85 | 702 590 268 |
| 295.4 | -13.60 | 5.14 | 3.22 | – 670 530 |
| 300.4 | 0.67 | 14.15 | 11.67 | 246 1130 1026 |
| 305.4 | 0.49 | -14.07 | -7.79 | 213 – – |
| 310.4 | 1.46 | -2.19 | 2.60 | 375 – 501 |
| 315.4 | 1.80 | 0.71 | 1.63 | 423 265 402 |
| 320.4 | 2.29 | 1.76 | 2.72 | 485 425 528 |
| 325.4 | 2.75 | 2.38 | 5.33 | 540 502 751 |
| 330.4 | 2.63 | 2.68 | -1.13 | 535 541 – |
| 335.4 | 2.97 | 3.01 | 1.34 | 578 582 388 |
| 340.4 | 3.17 | 3.25 | 1.95 | 606 613 476 |
| 345.4 | 3.33 | 3.44 | 2.28 | 631 641 522 |
| 350.4 | 3.47 | 3.60 | 2.51 | 653 665 555 |
| 355.4 | 3.59 | 3.74 | 2.68 | 674 688 581 |
| 360.4 | 3.70 | 3.86 | 2.81 | 693 708 604 |
| 365.4 | 3.80 | 3.97 | 2.92 | 712 728 625 |
| 370.4 | 3.88 | 4.07 | 3.02 | 730 747 644 |
| 375.4 | 3.96 | 4.16 | 3.10 | 747 765 661 |
| 380.4 | 4.03 | 4.24 | 3.18 | 764 783 678 |
| 385.4 | 4.10 | 4.31 | 3.24 | 780 800 694 |
| 390.4 | 4.16 | 4.37 | 3.30 | 796 816 709 |
| 395.4 | 4.22 | 4.44 | 3.36 | 812 833 724 |
| 400.4 | 4.27 | 4.49 | 3.40 | 827 849 739 |
| 405.4 | 4.32 | 4.55 | 3.45 | 842 864 753 |
| 410.4 | 4.36 | 4.59 | 3.49 | 857 880 767 |

Where some of the whole tensor's principal values are negative and others positive the crystal is hyperbolic, and guides light on cones. These are the ranges over which the number of negative values stays the same, leaving out those narrower than 3 cm⁻¹:

| From (cm⁻¹) | To (cm⁻¹) | Signs |
| --- | --- | --- |
| 167 | 179 | one principal value negative |
| 185 | 189 | one principal value negative |
| 220 | 224 | one principal value negative |
| 237 | 241 | one principal value negative |
| 253 | 259 | one principal value negative |
| 274 | 282 | one principal value negative |
| 282 | 286 | one principal value negative |
| 294 | 301 | one principal value negative |
| 328 | 332 | one principal value negative |

A flat face binds a surface polariton near where ε rises through −1, and a small sphere resonates where it rises through −2. Taking each axis as if it were isotropic, and leaving out crossings that lie within 1 cm⁻¹ of a mode with strength along that axis:

| Axis | ε = −1 (cm⁻¹) | ε = −2 (cm⁻¹) |
| --- | --- | --- |
| x | 170, 225, 231, 277, 285, 299, 303 | 170, 225, 230, 277, 284, 298 |
| y | 33, 51, 175, 187, 197, 225, 253, 266, 275 | 51, 175, 187, 196, 225, 252, 306 |
| z | 252, 272, 276, 284, 288, 302, 330 | 251, 276, 284, 288, 330 |

With a break of under 0.5 cm⁻¹ taken as none, the widest band in which ε is under −1 is 219.3–225.4 cm⁻¹ along x, 166.5–175.2 cm⁻¹ along y and 233.3–244.5 cm⁻¹ along z. Such a band can end within 1 cm⁻¹ of a mode, and so at a crossing that the table leaves out. For ordering F3-2 (P1), along x, 225 cm⁻¹ is only a weak mode's break; past breaks under 2 cm⁻¹ that band ends at 236 cm⁻¹.

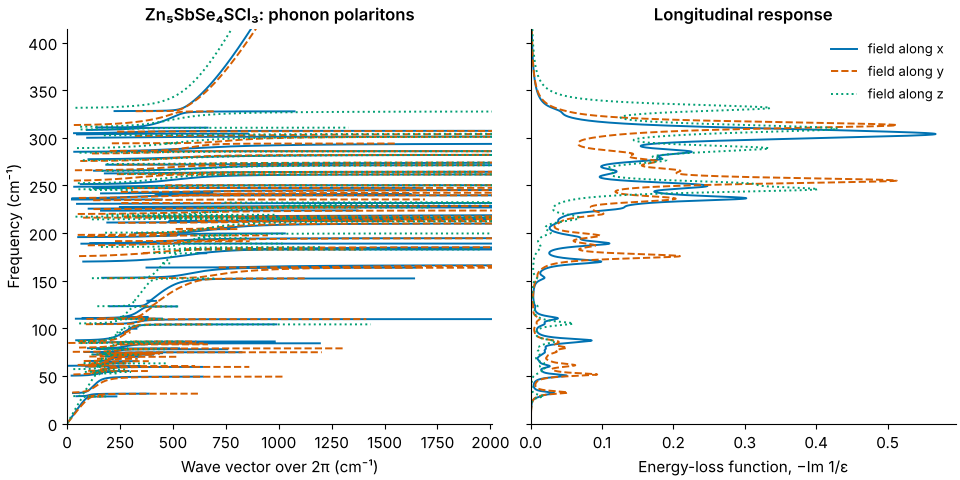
Left: the dispersion of light in ordering F3-2 (P1), without damping, for a field along each Cartesian axis. No wave travels where a curve is missing. Right: the energy-loss function with the assumed widths, which peaks at the longitudinal frequencies.

The widest ranges over which it is hyperbolic without a break, on a grid with steps of 0.07 cm⁻¹, are 294–314, 274–289 and 167–180 cm⁻¹.
